# Photoelasticity: TlPd2Cl5, polymorph S1

The nominal charges in TlPd2Cl5 are Tl +1, Pd +2 and Cl -1.

The state of this polymorph that was run is S3.

The modes are from r²SCAN+rVV10, and the response to a field from r²SCAN, in our DFT code.

A strain changes the refractive indices. The photoelastic tensor p is the slope of the inverse of ε∞ against the strain.

The relaxed cell was strained in each of the six ways, in both senses, with the atoms held at their fractional places. The stress in GPa, positive in tension, and the forces in eV/Å are from r²SCAN+rVV10 on a mesh of 5×5×4 k-points. ε∞ is from r²SCAN on a mesh of 4×4×3. That was only the starting mesh: at a gap of 1.10 eV our DFT code was left to choose the final one, which needn't settle ε∞ itself, and a finer start needn't end on a finer mesh. Shears are engineering strains, and tensors are listed as xx, yy, zz, yz, xz and xy. Our DFT code returned:

```
strain xx +1%
stress 0.9496 0.3255 0.4936 0.0650 -0.0487 0.0913
ε∞ 6.408036 4.591563 5.614767 0.306833 0.436831 0.136389
Cl1 0.04554 0.02221 0.03760
Cl2 0.09755 -0.02784 -0.08089
Cl3 -0.10281 -0.03325 0.08595
Cl4 0.01031 0.04343 -0.00334
Cl5 -0.04554 -0.02221 -0.03760
Cl6 -0.01031 -0.04343 0.00334
Cl7 0.04020 0.04177 0.03598
Cl8 -0.04020 -0.04177 -0.03598
Cl9 -0.09755 0.02784 0.08089
Cl10 0.10281 0.03325 -0.08595
Pd1 0.00316 -0.00366 0.01254
Pd2 -0.00316 0.00366 -0.01254
Pd3 -0.00314 -0.01957 0.00399
Pd4 0.00314 0.01957 -0.00399
Tl1 0.00159 0.00138 -0.01087
Tl2 -0.00159 -0.00138 0.01087

strain xx -1%
stress -1.0398 -0.3528 -0.5391 -0.0705 0.0718 -0.0981
ε∞ 6.366448 4.637268 5.631934 0.299368 0.401062 0.128702
Cl1 -0.04676 -0.02152 -0.04118
Cl2 -0.11219 0.02814 0.09126
Cl3 0.11627 0.03364 -0.09521
Cl4 -0.01135 -0.04799 0.00210
Cl5 0.04676 0.02152 0.04118
Cl6 0.01135 0.04799 -0.00210
Cl7 -0.04198 -0.04228 -0.03606
Cl8 0.04198 0.04228 0.03606
Cl9 0.11219 -0.02814 -0.09126
Cl10 -0.11627 -0.03364 0.09521
Pd1 -0.00236 0.00427 -0.01384
Pd2 0.00236 -0.00427 0.01384
Pd3 0.00560 0.01966 -0.00499
Pd4 -0.00560 -0.01966 0.00499
Tl1 -0.00201 -0.00167 0.00962
Tl2 0.00201 0.00167 -0.00962

strain yy +1%
stress 0.3212 0.8153 0.4283 0.0232 0.1892 0.0635
ε∞ 6.355884 4.590600 5.599128 0.306130 0.417436 0.126557
Cl1 0.02032 0.01069 0.03864
Cl2 -0.03933 -0.08930 -0.03249
Cl3 0.02416 -0.09060 0.04430
Cl4 -0.01908 0.11316 -0.01314
Cl5 -0.02032 -0.01069 -0.03864
Cl6 0.01908 -0.11316 0.01314
Cl7 0.04840 0.10488 0.03564
Cl8 -0.04840 -0.10488 -0.03564
Cl9 0.03933 0.08930 0.03249
Cl10 -0.02416 0.09060 -0.04430
Pd1 0.00509 0.01919 0.01232
Pd2 -0.00509 -0.01919 -0.01232
Pd3 -0.00369 -0.00153 -0.00285
Pd4 0.00369 0.00153 0.00285
Tl1 0.00071 0.00934 -0.00817
Tl2 -0.00071 -0.00934 0.00817

strain yy -1%
stress -0.3573 -0.8850 -0.4650 -0.0215 -0.2088 -0.0692
ε∞ 6.416312 4.638983 5.646706 0.299662 0.421234 0.138205
Cl1 -0.02006 -0.00765 -0.04181
Cl2 0.04141 0.09420 0.03675
Cl3 -0.02685 0.09477 -0.04831
Cl4 0.02131 -0.12118 0.01556
Cl5 0.02006 0.00765 0.04181
Cl6 -0.02131 0.12118 -0.01556
Cl7 -0.05324 -0.11089 -0.03848
Cl8 0.05324 0.11089 0.03848
Cl9 -0.04141 -0.09420 -0.03675
Cl10 0.02685 -0.09477 0.04831
Pd1 -0.00467 -0.02029 -0.01384
Pd2 0.00467 0.02029 0.01384
Pd3 0.00701 0.00087 0.00247
Pd4 -0.00701 -0.00087 -0.00247
Tl1 -0.00136 -0.01052 0.00677
Tl2 0.00136 0.01052 -0.00677

strain zz +1%
stress 0.4931 0.4260 0.8682 0.1735 0.1684 0.0540
ε∞ 6.373013 4.589006 5.597617 0.302299 0.411995 0.138040
Cl1 0.03831 0.06359 0.11257
Cl2 0.00595 -0.04781 -0.06716
Cl3 -0.00698 -0.03784 0.08269
Cl4 0.00265 0.09200 0.05030
Cl5 -0.03831 -0.06359 -0.11257
Cl6 -0.00265 -0.09200 -0.05030
Cl7 0.03318 0.03196 0.03290
Cl8 -0.03318 -0.03196 -0.03290
Cl9 -0.00595 0.04781 0.06716
Cl10 0.00698 0.03784 -0.08269
Pd1 0.00305 0.00270 0.00866
Pd2 -0.00305 -0.00270 -0.00866
Pd3 -0.00106 -0.01914 -0.00304
Pd4 0.00106 0.01914 0.00304
Tl1 -0.00145 0.00011 -0.01029
Tl2 0.00145 -0.00011 0.01029

strain zz -1%
stress -0.5394 -0.4676 -0.9300 -0.1917 -0.1840 -0.0622
ε∞ 6.397926 4.639794 5.648678 0.303847 0.426276 0.126904
Cl1 -0.04194 -0.06832 -0.12245
Cl2 -0.00840 0.04916 0.07035
Cl3 0.00686 0.03872 -0.08515
Cl4 -0.00538 -0.10103 -0.05700
Cl5 0.04194 0.06832 0.12245
Cl6 0.00538 0.10103 0.05700
Cl7 -0.03450 -0.03325 -0.03190
Cl8 0.03450 0.03325 0.03190
Cl9 0.00840 -0.04916 -0.07035
Cl10 -0.00686 -0.03872 0.08515
Pd1 -0.00356 -0.00240 -0.00940
Pd2 0.00356 0.00240 0.00940
Pd3 0.00427 0.01999 0.00236
Pd4 -0.00427 -0.01999 -0.00236
Tl1 0.00182 0.00022 0.00980
Tl2 -0.00182 -0.00022 -0.00980

strain yz +2%
stress 0.1086 0.0122 0.3253 0.7408 0.0870 0.4349
ε∞ 6.466301 4.646860 5.654226 0.308083 0.399089 0.124770
Cl1 0.05654 0.04936 0.12673
Cl2 -0.05525 -0.06636 -0.06418
Cl3 -0.07528 0.09843 -0.07206
Cl4 0.11299 -0.04818 0.19194
Cl5 -0.05654 -0.04936 -0.12673
Cl6 -0.11299 0.04818 -0.19194
Cl7 0.06685 0.08393 0.06345
Cl8 -0.06685 -0.08393 -0.06345
Cl9 0.05525 0.06636 0.06418
Cl10 0.07528 -0.09843 0.07206
Pd1 0.02667 0.02445 0.02288
Pd2 -0.02667 -0.02445 -0.02288
Pd3 -0.00196 0.00227 -0.03198
Pd4 0.00196 -0.00227 0.03198
Tl1 -0.00419 -0.00252 -0.00546
Tl2 0.00419 0.00252 0.00546

strain yz -2%
stress -0.1623 -0.0769 -0.4045 -0.7408 -0.1315 -0.4416
ε∞ 6.313996 4.586167 5.600281 0.297578 0.442168 0.138786
Cl1 -0.06315 -0.05370 -0.13815
Cl2 0.05714 0.07262 0.07099
Cl3 0.06793 -0.08754 0.06386
Cl4 -0.11140 0.03007 -0.19554
Cl5 0.06315 0.05370 0.13815
Cl6 0.11140 -0.03007 0.19554
Cl7 -0.07417 -0.09284 -0.06646
Cl8 0.07417 0.09284 0.06646
Cl9 -0.05714 -0.07262 -0.07099
Cl10 -0.06793 0.08754 -0.06386
Pd1 -0.03008 -0.02862 -0.02536
Pd2 0.03008 0.02862 0.02536
Pd3 0.00654 -0.00176 0.03141
Pd4 -0.00654 0.00176 -0.03141
Tl1 0.00461 0.00407 0.00539
Tl2 -0.00461 -0.00407 -0.00539

strain xz +2%
stress -0.1645 0.3732 0.3164 0.1000 0.8624 0.1597
ε∞ 6.505503 4.636519 5.662425 0.321726 0.414371 0.132108
Cl1 0.07251 0.06660 0.09241
Cl2 -0.18345 -0.03263 0.04125
Cl3 0.18792 -0.06874 -0.02434
Cl4 0.01879 0.09948 0.01199
Cl5 -0.07251 -0.06660 -0.09241
Cl6 -0.01879 -0.09948 -0.01199
Cl7 0.05813 0.05794 0.05902
Cl8 -0.05813 -0.05794 -0.05902
Cl9 0.18345 0.03263 -0.04125
Cl10 -0.18792 0.06874 0.02434
Pd1 0.01983 0.01667 0.01867
Pd2 -0.01983 -0.01667 -0.01867
Pd3 0.00157 -0.02162 -0.01616
Pd4 -0.00157 0.02162 0.01616
Tl1 -0.02006 -0.00274 0.00348
Tl2 0.02006 0.00274 -0.00348

strain xz -2%
stress 0.0764 -0.4226 -0.3884 -0.1187 -0.8582 -0.1674
ε∞ 6.285390 4.596575 5.589948 0.285373 0.421242 0.132642
Cl1 -0.07798 -0.07220 -0.10301
Cl2 0.17000 0.03709 -0.02707
Cl3 -0.17703 0.07179 0.01102
Cl4 -0.01855 -0.11252 -0.01620
Cl5 0.07798 0.07220 0.10301
Cl6 0.01855 0.11252 0.01620
Cl7 -0.06414 -0.06317 -0.06374
Cl8 0.06414 0.06317 0.06374
Cl9 -0.17000 -0.03709 0.02707
Cl10 0.17703 -0.07179 -0.01102
Pd1 -0.01957 -0.01723 -0.02069
Pd2 0.01957 0.01723 0.02069
Pd3 0.00335 0.02266 0.01572
Pd4 -0.00335 -0.02266 -0.01572
Tl1 0.01720 0.00334 -0.00316
Tl2 -0.01720 -0.00334 0.00316

strain xy +2%
stress 0.1707 0.1046 0.0917 0.4353 0.1493 0.5324
ε∞ 6.410416 4.631649 5.650917 0.307214 0.429537 0.140489
Cl1 0.04872 0.04260 0.06373
Cl2 -0.06343 -0.07984 -0.03538
Cl3 -0.06668 0.06141 -0.07518
Cl4 0.09314 -0.05113 0.11290
Cl5 -0.04872 -0.04260 -0.06373
Cl6 -0.09314 0.05113 -0.11290
Cl7 0.07223 0.09882 0.06118
Cl8 -0.07223 -0.09882 -0.06118
Cl9 0.06343 0.07984 0.03538
Cl10 0.06668 -0.06141 0.07518
Pd1 -0.01821 0.01168 0.00923
Pd2 0.01821 -0.01168 -0.00923
Pd3 -0.01067 -0.01024 -0.02715
Pd4 0.01067 0.01024 0.02715
Tl1 0.00338 -0.00177 -0.00607
Tl2 -0.00338 0.00177 0.00607

strain xy -2%
stress -0.2082 -0.1610 -0.1403 -0.4411 -0.1779 -0.5421
ε∞ 6.365034 4.600131 5.597264 0.298732 0.409821 0.125255
Cl1 -0.05205 -0.04290 -0.06903
Cl2 0.06833 0.09048 0.04312
Cl3 0.06105 -0.05634 0.06890
Cl4 -0.09062 0.04287 -0.11087
Cl5 0.05205 0.04290 0.06903
Cl6 0.09062 -0.04287 0.11087
Cl7 -0.07716 -0.10803 -0.06735
Cl8 0.07716 0.10803 0.06735
Cl9 -0.06833 -0.09048 -0.04312
Cl10 -0.06105 0.05634 -0.06890
Pd1 0.01873 -0.00930 -0.01143
Pd2 -0.01873 0.00930 0.01143
Pd3 0.01332 0.01085 0.02766
Pd4 -0.01332 -0.01085 -0.02766
Tl1 -0.00297 0.00267 0.00475
Tl2 0.00297 -0.00267 -0.00475
```

For the strain xx, ε∞ xx has the slope (6.408036 − 6.366448)/0.02 = 2.0794. The slope of the inverse is −ε∞⁻¹ (slope) ε∞⁻¹. Here and for the indices, ε∞ is the unstrained one of the permittivity's run, from a mesh of 4×4×3, whose xx, yy, zz, yz, xz and xy are 6.3796, 4.6108, 5.6181, 0.3022, 0.4185, 0.1324. With the light's pairs xx, yy, zz, yz, xz and xy as rows and the strains as columns, and averaged over the symmetry, p with the atoms held is:

```
-0.045   0.074   0.029  -0.099  -0.138  -0.026
 0.111   0.116   0.121  -0.071  -0.043  -0.036
 0.037   0.078   0.079  -0.047  -0.056  -0.041
-0.020  -0.025  -0.007  -0.005  -0.030  -0.002
-0.048  -0.006   0.014   0.040   0.019  -0.008
-0.010   0.017  -0.023   0.014   0.006  -0.011
```

The strain's forces shift the atoms by the inverse of the force constants times those forces, and the Raman tensors turn the shifts into a further change of ε∞, 4π/V times their product. That adds:

```
 0.224   0.110   0.152   0.064   0.065   0.033
 0.248   0.305   0.253  -0.005   0.109   0.031
 0.280   0.145   0.274   0.066   0.076   0.035
-0.031  -0.035   0.036   0.046   0.008   0.029
-0.066  -0.011  -0.029  -0.011   0.033   0.013
 0.033  -0.006   0.008   0.000  -0.007   0.019
```

So the whole tensor is:

```
 0.179   0.184   0.181  -0.036  -0.073   0.007
 0.359   0.421   0.374  -0.077   0.066  -0.004
 0.317   0.223   0.354   0.019   0.020  -0.005
-0.051  -0.060   0.028   0.040  -0.021   0.026
-0.113  -0.017  -0.015   0.029   0.052   0.005
 0.023   0.011  -0.015   0.014  -0.001   0.009
```

The strain xz was repeated from a mesh of 6×6×4, which returned these values of ε∞ for its two senses:

```
6.505322 4.636229 5.662497 0.321620 0.414379 0.132163
6.285257 4.596295 5.589934 0.285114 0.421357 0.132703
```

Its largest entry is p₂₂ = 0.421. The tests of the frequencies move the ions' part by up to 0.0007, and the Raman tensors' error by up to 0.0008. That repeat moves its column by up to 0.0001. In quadrature, and rounded up, that is ±0.002. The cutoff and the size of the strains weren't tested.

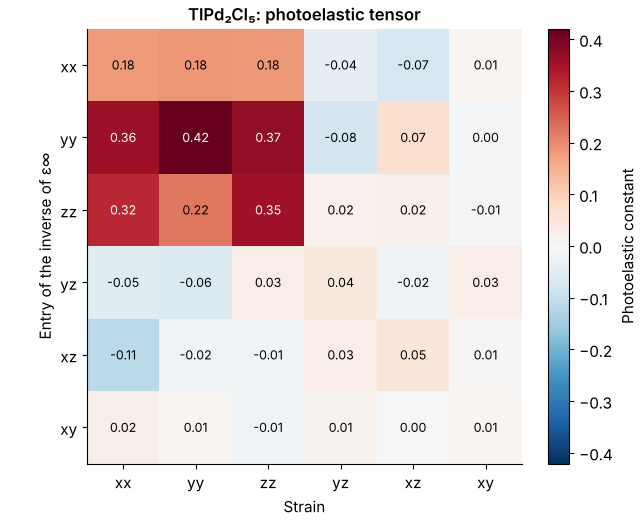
The photoelastic constants of polymorph S1 of TlPd2Cl5, with the atoms free: the change of each entry of the inverse of ε∞ for each strain.

The same stresses and forces give the elastic constants in GPa, with the atoms free:

```
44.7  14.5  20.0   2.2  -0.5   4.7
14.5  36.2  18.1  -2.1   1.9  -0.2
20.0  18.1  44.0   7.9   3.4   0.6
 2.2  -2.1   7.9   8.6  -0.3   0.5
-0.5   1.9   3.4  -0.3  15.5   2.6
 4.7  -0.2   0.6   0.5   2.6   6.7
```

Their inverse gives the strains for a pressure of 1 GPa as -1.2916, -1.5595, -1.2733, 1.0862, 0.3142, 0.7782%. Through p, ε∞ then changes by 0.31716, 0.34950 and 0.35938 along x, y and z, and over 2n that is 0.06278, 0.08138 and 0.07581 in the index for each GPa.

Sound bends light in proportion to n⁶p²/ρv³. The density ρ is 5189 kg/m³, and the speed v of a compression along each axis, taken as √(C/ρ) with that axis's own constant, is 2935, 2640 and 2912 m/s. With the light's polarisation as rows and the sound's direction as columns, the figures in 10⁻¹⁵ s³/kg are:

```
 63.57   92.36   66.55
 96.28  181.71  107.24
135.73   92.43  173.15
```

That leaves out the coupling to shear waves along an axis of low symmetry.

The error bars are numerical, and rounded up. They leave out the functional's own error, which is usually the larger, and all effects of temperature.

These are this log's own runs. The modes and the unstrained crystal's tensors are from those of the earlier logs, whose wall times name their builds.

```
Our DFT code, r²SCAN+rVV10, the stress and forces of a strained cell: 16 atoms (P-1 at rest), 5×5×4 k-points, 500 eV, 4 s (median of 12 runs) on one NVIDIA H100 GPU
Our DFT code, r²SCAN, ε∞ of a strained cell: 16 atoms (P-1 at rest), 4×4×3 k-points, 500 eV, 148 s (median of 12 runs) on one NVIDIA H100 GPU; the unmoved cell's ε∞ took 5 s, but in a newer build
Our DFT code, r²SCAN, ε∞ of a strained cell, from a finer mesh: 16 atoms (P-1 at rest), 6×6×4 k-points, 500 eV, 136 s (median of 2 runs) on one NVIDIA H100 GPU
```
